# Bound pairs of defects: Er3Al4O4F13, polymorph S1

The nominal charges in Er3Al4O4F13 are Er +3, Al +3, O -2 and F -1.

Defects of opposite charge attract, and two antisites that undo each other can sit side by side. So the cheapest neutral exchanges or pairs of vacancies were put in one cell and relaxed, the first on its chosen site and the second on the nearest site of its kind. A vacancy near its own interstitial wasn't tried. Such a pair may heal, but where it doesn't it can be much cheaper than the two apart. Such a cell is neutral, but its dipole still meets its images. That is taken away as for two point charges, of the size that the two have when apart, in the static permittivity, and half of it joins the error bar, taken at their nominal charges if those are larger.

The supercell of 96 atoms, the settings of VASP's r²SCAN+rVV10, the formation energy and the crystal's chemical potentials are those of the native point defects. There the perfect cell's energy was −1132.6034 eV, and HSE06's band edges gave E_v = 0.605 eV and a gap of 7.53 eV.

## The F-on-O antisite with the O-on-F antisite

The two sites are 2.53 Å apart in the perfect crystal. VASP printed this energy after each step of the relaxation, in eV, and then these last iterations.

```
   1 F= -.11295410E+04 E0= -.11295410E+04  d E =-.169972E-19
   1 F= -.11310208E+04 E0= -.11310208E+04  d E =-.113102E+04
   2 F= -.11311441E+04 E0= -.11311441E+04  d E =-.113114E+04
   3 F= -.11312897E+04 E0= -.11312897E+04  d E =-.113129E+04
   4 F= -.11313113E+04 E0= -.11313113E+04  d E =-.113131E+04
   5 F= -.11313373E+04 E0= -.11313373E+04  d E =-.113134E+04
   6 F= -.11313398E+04 E0= -.11313398E+04  d E =-.113134E+04
   7 F= -.11313463E+04 E0= -.11313463E+04  d E =-.113135E+04
   8 F= -.11313472E+04 E0= -.11313472E+04  d E =-.113135E+04
   9 F= -.11313488E+04 E0= -.11313488E+04  d E =-.113135E+04
   1 F= -.11313493E+04 E0= -.11313493E+04  d E =-.127916E-36

       N       E                     dE             d eps       ncg     rms          rms(c)
...
DAV:   3    -0.113136105002E+04    0.49578E-01   -0.51177E-02  1040   0.128E+00    0.812E-01
DAV:   4    -0.113134775512E+04    0.13295E-01   -0.83072E-02  1024   0.129E+00    0.225E-01
DAV:   5    -0.113135001988E+04   -0.22648E-02   -0.30560E-02   976   0.630E-01    0.248E-01
DAV:   6    -0.113134953076E+04    0.48912E-03   -0.17451E-03   592   0.167E-01    0.178E-01
DAV:   7    -0.113134931886E+04    0.21189E-03   -0.52449E-03   752   0.283E-01    0.941E-02
DAV:   8    -0.113134927991E+04    0.38956E-04   -0.83659E-04   544   0.133E-01
   1 F= -.11313493E+04 E0= -.11313493E+04  d E =-.127916E-36

  free  energy   TOTEN  =     -1131.34927991 eV
  energy  without entropy=    -1131.34927991  energy(sigma->0) =    -1131.34927991
```

With the other k-point the same atoms gave this.

```
   1 F= -.11313257E+04 E0= -.11313257E+04  d E =-.271136E-26
```

Among the native defects, the two relaxed states gave these values.

| State | E_defect − E_perfect (eV) | Far atoms' constant (V) | E_corr (eV) | E_f against the pure elements, at E_F = 0 (eV) |
|---|---|---|---|---|
| F-on-O antisite at +1 | −1.828 | −0.006 | 0.230 | −3.81 |
| O-on-F antisite at −1 | 2.574 | −0.025 | 0.199 | 4.99 |

The pair's cell lies −1131.3493 − (−1132.6034) = 1.254 eV from the perfect one, and its largest force ended at 0.052 eV/Å. The relaxation and the second sampling of k took 14 min of wall time on 16 CPU cores. Far apart the two are cheapest at charges +1 and −1, where they cost (−1.828) + (0.230) + (2.574) + (0.199) = 1.174 eV, counting each one's difference and its correction. Two such point charges attract by 0.668 eV among their images and by 0.650 eV alone, so +0.019 eV is added to the pair's cell. Their binding energy is 1.174 − (1.273) = −0.10 ± 0.08 eV, where a positive value means that they attract. The error bar covers the k-points, the corrections and the three relaxations, and leaves out strain between images and the functional. An exchange adds and removes nothing, so the pair costs 1.27 eV under any conditions.

## The Al-on-Er antisite with the Er-on-Al antisite

The two sites are 3.31 Å apart in the perfect crystal. VASP printed this energy after each step of the relaxation, in eV, and then these last iterations.

```
   1 F= -.11192202E+04 E0= -.11192202E+04  d E =-.196491E-39
   1 F= -.11265633E+04 E0= -.11265633E+04  d E =-.112656E+04
   2 F= -.11282447E+04 E0= -.11282447E+04  d E =-.112824E+04
   3 F= -.11289619E+04 E0= -.11289619E+04  d E =-.112896E+04
   4 F= -.11294171E+04 E0= -.11294171E+04  d E =-.112942E+04
   5 F= -.11297794E+04 E0= -.11297794E+04  d E =-.112978E+04
   6 F= -.11299477E+04 E0= -.11299477E+04  d E =-.112995E+04
   7 F= -.11300720E+04 E0= -.11300720E+04  d E =-.113007E+04
   8 F= -.11301481E+04 E0= -.11301481E+04  d E =-.113015E+04
   9 F= -.11301886E+04 E0= -.11301886E+04  d E =-.113019E+04
  10 F= -.11302127E+04 E0= -.11302127E+04  d E =-.113021E+04
  11 F= -.11302311E+04 E0= -.11302311E+04  d E =-.113023E+04
  12 F= -.11302446E+04 E0= -.11302446E+04  d E =-.113024E+04
  13 F= -.11302526E+04 E0= -.11302526E+04  d E =-.113025E+04
  14 F= -.11302566E+04 E0= -.11302566E+04  d E =-.113026E+04
  15 F= -.11302592E+04 E0= -.11302592E+04  d E =-.113026E+04
  16 F= -.11302614E+04 E0= -.11302614E+04  d E =-.113026E+04
  17 F= -.11302621E+04 E0= -.11302621E+04  d E =-.113026E+04
  18 F= -.11302629E+04 E0= -.11302629E+04  d E =-.113026E+04
   1 F= -.11302626E+04 E0= -.11302626E+04  d E =-.470243E-17
   1 F= -.11300256E+04 E0= -.11300256E+04  d E =-.268184E-17
   1 F= -.11302570E+04 E0= -.11302570E+04  d E =-.125167E-18

       N       E                     dE             d eps       ncg     rms          rms(c)
...
DAV:   7    -0.113026008873E+04    0.33334E-02   -0.10049E-01  1016   0.119E+00    0.680E-01
DAV:   8    -0.113025695692E+04    0.31318E-02   -0.32289E-02  1000   0.766E-01    0.260E-01
DAV:   9    -0.113025747837E+04   -0.52146E-03   -0.24300E-02   992   0.522E-01    0.216E-01
DAV:  10    -0.113025721434E+04    0.26403E-03   -0.46649E-03   896   0.258E-01    0.130E-01
DAV:  11    -0.113025707530E+04    0.13904E-03   -0.21709E-03   672   0.181E-01    0.796E-02
DAV:  12    -0.113025699450E+04    0.80805E-04   -0.31659E-04   384   0.167E-01
   1 F= -.11302570E+04 E0= -.11302570E+04  d E =-.125167E-18

  free  energy   TOTEN  =     -1130.25699450 eV
  energy  without entropy=    -1130.25699450  energy(sigma->0) =    -1130.25699450
```

With the other k-point the same atoms gave this.

```
   1 F= -.11302299E+04 E0= -.11302299E+04  d E =-.220267E-16
```

Among the native defects, the two relaxed states gave these values.

| State | E_defect − E_perfect (eV) | Far atoms' constant (V) | E_corr (eV) | E_f against the pure elements, at E_F = 0 (eV) |
|---|---|---|---|---|
| Al-on-Er antisite at 0 | 30.446 | 0.000 | 0.000 | 3.45 |
| Er-on-Al antisite at 0 | −28.407 | 0.000 | 0.000 | −1.41 |

The pair's cell lies −1130.2570 − (−1132.6034) = 2.346 eV from the perfect one, and its largest force ended at 0.079 eV/Å. The relaxation and the second sampling of k took 34 min of wall time on 16 CPU cores. Far apart the two are cheapest at charges 0 and 0, where they cost (30.446) + (0.000) + (−28.407) + (0.000) = 2.038 eV, counting each one's difference and its correction. Their binding energy is 2.038 − (2.346) = −0.31 ± 0.02 eV, where a positive value means that they attract. The error bar covers the k-points, the corrections and the three relaxations, and leaves out strain between images and the functional. An exchange adds and removes nothing, so the pair costs 2.35 eV under any conditions.

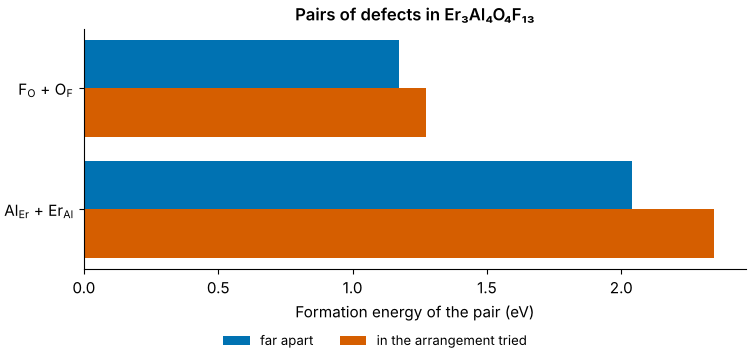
Each neutral pair's formation energy with its two defects far apart, and with the second on the nearest site of its kind to the first one's chosen site, which needn't be the closest pair in the crystal. The difference is their binding energy. A subscript is the site.

One arrangement of each pair was tried: the first defect on its chosen site, and the second on the nearest to that, which needn't be its own best. Another may bind more strongly.
